# The orderings of Na2Li2TiSiF12 on framework F2

The nominal charges in Na2Li2TiSiF12 are Na +1, Li +1, Ti +4, Si +4 and F -1. This lists ways in which its elements can be arranged on one framework, each relaxed, atoms and cell together. These energies come from a learned interatomic potential, not from DFT, and are for static structures at zero pressure.

Framework F2 was taken from state S14. In its cell of 54 atoms, Si and Ti share sites, which gives 20 arrangements. With the shared sites taken as alike it has space group P-31c, and 36 symmetry operations map the cell on itself. Symmetry leaves 2 distinct ones, and all were relaxed.

The mean cell, in Å and degrees: a 8.656, b 8.658, c 10.812, α 66.4, β 113.6, γ 120.0
Its other atoms, in fractional coordinates:
Na 0.000 0.000 0.000
Na 0.833 0.169 0.498
Na 0.332 0.668 0.000
Na 0.166 0.835 0.498
Na 0.667 0.335 0.000
Na 0.498 0.502 0.498
Li 0.582 0.084 0.750
Li 0.750 0.586 0.248
Li 0.917 0.753 0.748
Li 0.082 0.253 0.249
Li 0.250 0.417 0.749
Li 0.414 0.916 0.249
F 0.470 0.181 0.144
F 0.186 0.197 0.145
F 0.486 0.481 0.144
F 0.645 0.322 0.354
F 0.345 0.306 0.354
F 0.361 0.022 0.354
F 0.862 0.490 0.855
F 0.149 0.473 0.855
F 0.845 0.186 0.855
F 0.684 0.347 0.643
F 0.988 0.363 0.643
F 0.971 0.650 0.643
F 0.803 0.848 0.144
F 0.520 0.864 0.145
F 0.819 0.147 0.145
F 0.978 0.989 0.354
F 0.678 0.972 0.354
F 0.695 0.689 0.353
F 0.196 0.155 0.854
F 0.479 0.139 0.854
F 0.179 0.855 0.854
F 0.020 0.015 0.644
F 0.319 0.030 0.645
F 0.304 0.314 0.645
F 0.136 0.517 0.146
F 0.857 0.531 0.145
F 0.150 0.810 0.146
F 0.307 0.652 0.351
F 0.015 0.640 0.351
F 0.027 0.360 0.351
F 0.527 0.822 0.854
F 0.814 0.807 0.854
F 0.512 0.520 0.854
F 0.351 0.680 0.642
F 0.655 0.698 0.642
F 0.637 0.983 0.643
The shared sites:
1 0.916 0.418 0.749
2 0.416 0.252 0.249
3 0.250 0.085 0.749
4 0.749 0.918 0.249
5 0.583 0.752 0.748
6 0.082 0.585 0.248

Each line gives the elements on the shared sites in that order, the space group before relaxing if it isn't P1, the number of arrangements that symmetry makes the same as this one, the relaxed volume in Å³/atom, and the energy in meV per atom above the lowest state of Na2Li2TiSiF12 that the search found. 

Si Ti Si Ti Si Ti, P312, ×2, 11.53, +2.7
Ti Ti Si Si Si Ti, C2, ×18, 11.53, +2.0

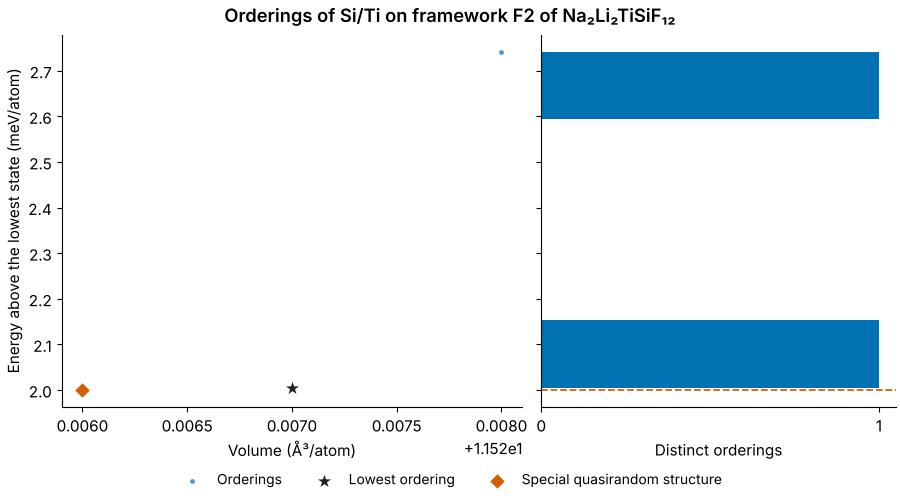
The 2 distinct orderings of Si/Ti in the 54-atom cell of framework F2 lie from +2.0 to +2.7 meV/atom once relaxed. The special quasirandom structure lies at +2.0. The mean over all arrangements is +2.1.
